# Molecular dynamics: survival, melting and thermal motion: Yb8Sm4Eu15, polymorph F3 (part 2 of 2)

Calculated in a learned interatomic potential, except where DFT or a functional is named.

Yb8Sm4Eu15 is treated as an alloy, with no charges.

## Ordering F3-596

### The box

Relaxed again in the learned potential, the cell has 54 atoms, with a = 12.832, b = 13.025 and c = 14.225 Å, α = 75.3°, β = 85.7° and γ = 73.8°. Its volume is 40.910 Å³ per atom, 0.2% less than that of the starting cell, which is unrelaxed in DFT. This is the smallest cell with its shortest edges, and all directions below refer to it.

| Atom | Element | x | y | z |
| --- | --- | --- | --- | --- |
| 1 | Eu | 0.8326 | 0.8322 | 0.1681 |
| 2 | Yb | 0.2383 | 0.1349 | 0.0916 |
| 3 | Eu | 0.5318 | 0.9882 | 0.1215 |
| 4 | Eu | 0.9947 | 0.0049 | 0.9946 |
| 5 | Yb | 0.9425 | 0.2775 | 0.0556 |
| 6 | Eu | 0.7731 | 0.1153 | 0.2204 |
| 7 | Yb | 0.6998 | 0.1536 | 0.9625 |
| 8 | Eu | 0.0725 | 0.9682 | 0.2579 |
| 9 | Eu | 0.5926 | 0.6985 | 0.0763 |
| 10 | Yb | 0.7382 | 0.6272 | 0.5942 |
| 11 | Yb | 0.4598 | 0.0257 | 0.8624 |
| 12 | Eu | 0.0360 | 0.4801 | 0.6361 |
| 13 | Eu | 0.1173 | 0.4391 | 0.8949 |
| 14 | Eu | 0.6669 | 0.6589 | 0.3388 |
| 15 | Eu | 0.4404 | 0.7766 | 0.5572 |
| 16 | Eu | 0.0611 | 0.7229 | 0.9419 |
| 17 | Yb | 0.8573 | 0.0758 | 0.4789 |
| 18 | Eu | 0.6884 | 0.9065 | 0.6438 |
| 19 | Eu | 0.8162 | 0.5907 | 0.8504 |
| 20 | Yb | 0.9288 | 0.0384 | 0.7336 |
| 21 | Sm | 0.2195 | 0.8919 | 0.7658 |
| 22 | Eu | 0.2058 | 0.6459 | 0.4707 |
| 23 | Yb | 0.9890 | 0.7638 | 0.6842 |
| 24 | Eu | 0.5720 | 0.4624 | 0.7613 |
| 25 | Eu | 0.0963 | 0.2039 | 0.5684 |
| 26 | Eu | 0.9706 | 0.5135 | 0.3730 |
| 27 | Eu | 0.8920 | 0.5515 | 0.1123 |
| 28 | Eu | 0.3690 | 0.8150 | 0.2946 |
| 29 | Eu | 0.1369 | 0.6839 | 0.2058 |
| 30 | Sm | 0.3365 | 0.3346 | 0.6699 |
| 31 | Eu | 0.5586 | 0.2211 | 0.4428 |
| 32 | Yb | 0.3570 | 0.5660 | 0.9861 |
| 33 | Eu | 0.1900 | 0.4026 | 0.1564 |
| 34 | Sm | 0.3082 | 0.1004 | 0.3507 |
| 35 | Yb | 0.4312 | 0.5281 | 0.2443 |
| 36 | Yb | 0.7223 | 0.3872 | 0.2769 |
| 37 | Eu | 0.7947 | 0.3522 | 0.5376 |
| 38 | Eu | 0.6039 | 0.9461 | 0.3843 |
| 39 | Sm | 0.4770 | 0.2597 | 0.1849 |
| 40 | Eu | 0.9062 | 0.7966 | 0.4301 |
| 41 | Eu | 0.7576 | 0.8758 | 0.9053 |
| 42 | Yb | 0.3873 | 0.0600 | 0.6074 |
| 43 | Yb | 0.8689 | 0.3087 | 0.8002 |
| 44 | Eu | 0.6300 | 0.1848 | 0.7053 |
| 45 | Sm | 0.4955 | 0.4942 | 0.5019 |
| 46 | Yb | 0.6477 | 0.4192 | 0.0227 |
| 47 | Yb | 0.2780 | 0.6090 | 0.7286 |
| 48 | Eu | 0.2954 | 0.8568 | 0.0271 |
| 49 | Eu | 0.5135 | 0.7446 | 0.8161 |
| 50 | Sm | 0.4102 | 0.2923 | 0.9285 |
| 51 | Sm | 0.2706 | 0.3677 | 0.4135 |
| 52 | Eu | 0.1685 | 0.1662 | 0.8303 |
| 53 | Sm | 0.1482 | 0.9302 | 0.5152 |
| 54 | Yb | 0.0160 | 0.2411 | 0.3124 |

It was repeated 2×2×1 times, which gives 216 atoms and a box 13.8 Å wide at its narrowest. The time step was 3 fs, set by the lightest atom.

### Heating until it flows

Three independent runs began at 100 K and were heated at 20 K/ps at zero pressure, with the cell free to change size and shape. The first run's table has every element. Each row is a mean over 2 ps. An element's order is the projection of its 20 strongest Bragg amplitudes on those of the crystal at rest, Re Σ F(hkl) F₀(hkl)* / Σ |F₀(hkl)|². Vibration lowers it gently, and melting takes it to 0. Its move is the mean squared shift, in Å², of its atoms' mean positions since two rows before. The order counts as lost from where its mean over the atoms stays under 0.25, which sliding layers or turning groups can bring about too. The box flows from where every element's move stays over 1.5 Å².

| T (K) | Enthalpy (meV/atom) | V (Å³/atom) | Eu order | Yb order | Sm order | Mean order | Eu move | Yb move | Sm move |
| --- | --- | --- | --- | --- | --- | --- | --- | --- | --- |
| 120 | 0.0 | 41.189 | 0.95 | 0.95 | 0.97 | 0.96 | 0.00 | 0.00 | 0.00 |
| 160 | 9.9 | 41.361 | 0.94 | 0.94 | 0.97 | 0.94 | 0.00 | 0.00 | 0.00 |
| 199 | 19.9 | 41.082 | 0.93 | 0.92 | 0.96 | 0.93 | 0.00 | 0.00 | 0.01 |
| 239 | 29.4 | 41.165 | 0.91 | 0.91 | 0.95 | 0.92 | 0.00 | 0.00 | 0.00 |
| 279 | 43.2 | 41.632 | 0.89 | 0.89 | 0.95 | 0.90 | 0.01 | 0.01 | 0.01 |
| 319 | 54.6 | 41.729 | 0.88 | 0.88 | 0.94 | 0.89 | 0.01 | 0.01 | 0.01 |
| 358 | 61.8 | 41.612 | 0.88 | 0.88 | 0.94 | 0.89 | 0.01 | 0.01 | 0.01 |
| 398 | 74.9 | 41.470 | 0.86 | 0.87 | 0.93 | 0.87 | 0.01 | 0.01 | 0.01 |
| 438 | 86.8 | 41.827 | 0.83 | 0.83 | 0.90 | 0.84 | 0.01 | 0.01 | 0.01 |
| 478 | 94.8 | 41.851 | 0.81 | 0.81 | 0.90 | 0.82 | 0.01 | 0.02 | 0.02 |
| 518 | 109.5 | 42.146 | 0.79 | 0.79 | 0.89 | 0.80 | 0.02 | 0.02 | 0.03 |
| 557 | 114.5 | 42.120 | 0.80 | 0.79 | 0.90 | 0.81 | 0.02 | 0.02 | 0.02 |
| 597 | 123.3 | 42.403 | 0.79 | 0.77 | 0.87 | 0.80 | 0.02 | 0.02 | 0.02 |
| 637 | 138.2 | 42.436 | 0.78 | 0.77 | 0.87 | 0.79 | 0.02 | 0.02 | 0.02 |
| 677 | 148.5 | 42.612 | 0.76 | 0.74 | 0.88 | 0.77 | 0.03 | 0.03 | 0.04 |
| 716 | 153.0 | 42.231 | 0.75 | 0.75 | 0.87 | 0.77 | 0.02 | 0.02 | 0.02 |
| 756 | 171.3 | 42.404 | 0.72 | 0.73 | 0.83 | 0.74 | 0.03 | 0.03 | 0.04 |
| 796 | 178.8 | 42.783 | 0.72 | 0.73 | 0.85 | 0.74 | 0.02 | 0.02 | 0.03 |
| 836 | 197.1 | 42.682 | 0.69 | 0.68 | 0.84 | 0.71 | 0.04 | 0.05 | 0.03 |
| 876 | 207.7 | 43.526 | 0.67 | 0.67 | 0.82 | 0.69 | 0.06 | 0.05 | 0.05 |
| 915 | 225.2 | 43.621 | 0.63 | 0.61 | 0.79 | 0.65 | 0.08 | 0.09 | 0.07 |
| 955 | 228.3 | 43.166 | 0.65 | 0.66 | 0.80 | 0.68 | 0.05 | 0.06 | 0.06 |
| 995 | 245.2 | 43.775 | 0.63 | 0.63 | 0.78 | 0.65 | 0.08 | 0.11 | 0.08 |
| 1035 | 267.3 | 44.175 | 0.62 | 0.61 | 0.78 | 0.64 | 0.06 | 0.06 | 0.05 |
| 1074 | 271.9 | 44.312 | 0.59 | 0.61 | 0.75 | 0.62 | 0.09 | 0.10 | 0.10 |
| 1114 | 282.7 | 44.101 | 0.59 | 0.60 | 0.75 | 0.61 | 0.06 | 0.06 | 0.05 |
| 1154 | 284.1 | 44.075 | 0.57 | 0.55 | 0.77 | 0.60 | 0.07 | 0.07 | 0.08 |
| 1194 | 288.6 | 44.177 | 0.60 | 0.57 | 0.77 | 0.62 | 0.08 | 0.10 | 0.08 |
| 1234 | 302.7 | 44.271 | 0.54 | 0.54 | 0.70 | 0.57 | 0.12 | 0.15 | 0.16 |
| 1273 | 316.2 | 44.415 | 0.54 | 0.56 | 0.75 | 0.58 | 0.10 | 0.11 | 0.07 |
| 1313 | 334.7 | 44.401 | 0.50 | 0.50 | 0.69 | 0.53 | 0.15 | 0.15 | 0.17 |
| 1353 | 328.6 | 44.726 | 0.52 | 0.51 | 0.71 | 0.54 | 0.11 | 0.13 | 0.10 |
| 1393 | 373.3 | 45.636 | 0.46 | 0.45 | 0.61 | 0.48 | 0.21 | 0.25 | 0.21 |
| 1433 | 385.6 | 45.665 | 0.49 | 0.48 | 0.69 | 0.52 | 0.12 | 0.14 | 0.12 |
| 1472 | 416.8 | 45.996 | 0.36 | 0.35 | 0.58 | 0.39 | 0.43 | 0.42 | 0.43 |
| 1512 | 434.6 | 46.402 | 0.26 | 0.27 | 0.49 | 0.30 | 1.08 | 0.86 | 0.77 |
| 1552 | 480.3 | 46.637 | 0.13 | 0.18 | 0.27 | 0.17 | 3.26 | 3.06 | 2.83 |
| 1592 | 512.7 | 47.126 | 0.03 | 0.04 | 0.18 | 0.05 | 9.55 | 5.71 | 8.98 |
| 1631 | 516.4 | 47.586 | 0.01 | 0.01 | 0.03 | 0.01 | 11.60 | 9.45 | 13.11 |
| 1671 | 544.0 | 48.623 | 0.01 | 0.02 | 0.02 | 0.01 | 10.88 | 11.14 | 11.97 |
| 1711 | 564.5 | 49.246 | -0.02 | 0.02 | 0.02 | 0.00 | 11.76 | 10.49 | 12.30 |
| 1751 | 581.4 | 48.693 | 0.00 | 0.00 | 0.01 | 0.00 | 10.24 | 10.08 | 10.17 |

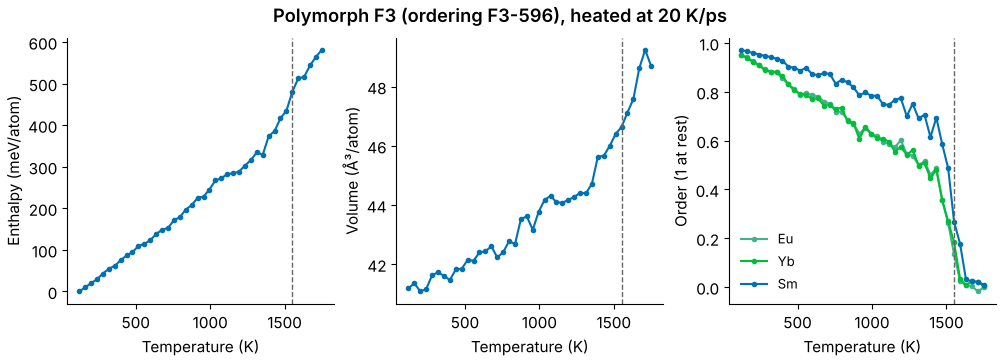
The enthalpy (from the first point), volume and each element's order as polymorph F3 (ordering F3-596) is heated at 20 K/ps in the learned potential. The dashed line, at 1552 K, is where the order's mean over the atoms falls under 0.25 for good.

Heated at 20 K/ps, the crystal lost its order at about 1552 K and flowed from there. A perfect crystal with no surface superheats at this rate, so it would melt below where it flowed.

Another run, with the order's mean over the atoms, and the least move among the elements:

| T (K) | Enthalpy (meV/atom) | V (Å³/atom) | Mean order | Move |
| --- | --- | --- | --- | --- |
| 120 | 0.0 | 40.999 | 0.95 | 0.00 |
| 160 | 10.9 | 41.180 | 0.94 | 0.00 |
| 199 | 20.9 | 41.053 | 0.92 | 0.00 |
| 239 | 29.2 | 41.292 | 0.92 | 0.00 |
| 279 | 40.7 | 41.385 | 0.89 | 0.01 |
| 319 | 50.1 | 41.686 | 0.88 | 0.01 |
| 358 | 63.7 | 41.720 | 0.87 | 0.01 |
| 398 | 73.9 | 41.953 | 0.85 | 0.01 |
| 438 | 85.3 | 41.940 | 0.84 | 0.02 |
| 478 | 97.5 | 42.174 | 0.83 | 0.01 |
| 518 | 106.1 | 42.332 | 0.82 | 0.01 |
| 557 | 113.1 | 41.922 | 0.82 | 0.02 |
| 597 | 124.7 | 42.187 | 0.79 | 0.02 |
| 637 | 141.6 | 42.587 | 0.77 | 0.02 |
| 677 | 148.1 | 42.637 | 0.78 | 0.02 |
| 716 | 161.2 | 42.544 | 0.75 | 0.02 |
| 756 | 172.2 | 42.364 | 0.74 | 0.03 |
| 796 | 188.2 | 42.963 | 0.71 | 0.03 |
| 836 | 194.1 | 42.793 | 0.71 | 0.04 |
| 876 | 201.8 | 42.860 | 0.69 | 0.05 |
| 915 | 214.2 | 43.203 | 0.67 | 0.05 |
| 955 | 233.1 | 43.489 | 0.64 | 0.07 |
| 995 | 246.8 | 43.305 | 0.64 | 0.07 |
| 1035 | 238.8 | 43.378 | 0.63 | 0.06 |
| 1074 | 251.2 | 43.691 | 0.62 | 0.05 |
| 1114 | 281.2 | 44.224 | 0.59 | 0.07 |
| 1154 | 289.2 | 44.027 | 0.57 | 0.12 |
| 1194 | 303.2 | 44.081 | 0.54 | 0.16 |
| 1234 | 306.5 | 44.691 | 0.57 | 0.07 |
| 1273 | 337.0 | 44.687 | 0.53 | 0.12 |
| 1313 | 346.0 | 44.778 | 0.55 | 0.09 |
| 1353 | 345.0 | 44.974 | 0.52 | 0.12 |
| 1393 | 375.3 | 45.079 | 0.49 | 0.19 |
| 1433 | 389.7 | 45.492 | 0.43 | 0.27 |
| 1472 | 401.5 | 45.462 | 0.37 | 0.59 |
| 1512 | 448.6 | 46.758 | 0.29 | 1.40 |
| 1552 | 492.6 | 47.193 | 0.09 | 4.66 |
| 1592 | 505.1 | 46.211 | 0.01 | 8.38 |
| 1631 | 527.2 | 46.861 | 0.00 | 11.11 |
| 1671 | 534.2 | 48.026 | 0.00 | 8.69 |
| 1711 | 537.0 | 47.355 | -0.01 | 9.32 |

Another run, with the order's mean over the atoms, and the least move among the elements:

| T (K) | Enthalpy (meV/atom) | V (Å³/atom) | Mean order | Move |
| --- | --- | --- | --- | --- |
| 120 | 0.0 | 41.092 | 0.96 | 0.00 |
| 160 | 9.0 | 41.014 | 0.94 | 0.00 |
| 199 | 21.7 | 41.098 | 0.92 | 0.00 |
| 239 | 32.6 | 41.306 | 0.91 | 0.00 |
| 279 | 39.6 | 41.316 | 0.90 | 0.00 |
| 319 | 51.9 | 41.329 | 0.89 | 0.01 |
| 358 | 60.4 | 41.764 | 0.88 | 0.01 |
| 398 | 74.0 | 41.532 | 0.87 | 0.01 |
| 438 | 82.0 | 41.444 | 0.85 | 0.01 |
| 478 | 95.5 | 41.722 | 0.83 | 0.01 |
| 518 | 105.5 | 41.905 | 0.82 | 0.02 |
| 557 | 118.6 | 41.921 | 0.80 | 0.02 |
| 597 | 123.0 | 41.750 | 0.80 | 0.03 |
| 637 | 136.3 | 42.543 | 0.79 | 0.02 |
| 677 | 153.4 | 42.773 | 0.75 | 0.02 |
| 716 | 163.2 | 42.256 | 0.74 | 0.03 |
| 756 | 170.8 | 42.645 | 0.74 | 0.03 |
| 796 | 184.7 | 42.999 | 0.73 | 0.03 |
| 836 | 199.3 | 43.143 | 0.70 | 0.03 |
| 876 | 198.3 | 43.104 | 0.72 | 0.03 |
| 915 | 216.8 | 42.961 | 0.70 | 0.03 |
| 955 | 227.7 | 42.853 | 0.67 | 0.05 |
| 995 | 243.1 | 43.617 | 0.65 | 0.06 |
| 1035 | 266.4 | 43.984 | 0.62 | 0.04 |
| 1074 | 251.3 | 43.819 | 0.64 | 0.04 |
| 1114 | 269.5 | 43.593 | 0.65 | 0.05 |
| 1154 | 283.0 | 43.916 | 0.61 | 0.06 |
| 1194 | 289.7 | 43.165 | 0.61 | 0.05 |
| 1234 | 306.4 | 44.358 | 0.54 | 0.12 |
| 1273 | 331.0 | 44.336 | 0.54 | 0.08 |
| 1313 | 332.7 | 44.479 | 0.59 | 0.10 |
| 1353 | 347.1 | 44.810 | 0.54 | 0.13 |
| 1393 | 368.2 | 44.859 | 0.49 | 0.08 |
| 1433 | 376.0 | 45.420 | 0.49 | 0.14 |
| 1472 | 412.2 | 46.510 | 0.43 | 0.21 |
| 1512 | 429.5 | 46.034 | 0.32 | 0.57 |
| 1552 | 479.5 | 46.493 | 0.15 | 2.94 |
| 1592 | 510.4 | 46.803 | 0.05 | 6.76 |
| 1631 | 535.5 | 48.312 | 0.03 | 8.44 |
| 1671 | 533.7 | 48.647 | 0.00 | 10.84 |
| 1711 | 564.9 | 48.696 | 0.00 | 11.06 |
| 1751 | 572.6 | 48.908 | 0.00 | 10.09 |

Read in the same way, the runs give:

| Run | Order lost (K) | Flows (K) |
| --- | --- | --- |
| 1 | 1552 | 1552 |
| 2 | 1552 | 1552 |
| 3 | 1552 | 1552 |

Over 3 independent heating runs the order was lost at 1552 ± 20 K. That error is the runs' scatter, and leaves out the potential's own. It is the standard error of the mean, or half the step between rows if that is larger.

### The crystal beside its own melt

A second copy of the box was melted, and cooled to 1110 K. That melt and the crystal were each followed there for 8 ps at zero pressure. The enthalpy is from the crystal at rest. Errors are from five blocks, and are doubled, since blocks so short are correlated.

|  | Enthalpy (meV/atom) | V (Å³/atom) |
| --- | --- | --- |
| Crystal | 307.5 ± 6.7 | 43.646 ± 0.686 |
| Melt | 389.8 ± 0.8 | 45.256 ± 0.174 |

So the heat of melting at that temperature is 389.8 − 307.5 = 82 ± 7 meV per atom, and the volume changes by 45.256/43.646 − 1 = 4%. A melt that is thick at that temperature may not have had time to settle, which those errors leave out.

A surface takes away the barrier to melting, so such a melt was stacked on a slab of the crystal 28.6 Å thick, cut across the c axis where that leaves the least dipole. That gave 648 atoms, 44.6 Å long, with two interfaces of 666 Å². Copies settled for 4 ps at each temperature and then ran for 40 ps at zero pressure. Melting takes up heat and freezing gives it out, so the enthalpy shows which side grows. The table has it in meV per atom, from the mean of each run's first three values.

| Time (ps) | 890 K | 1000 K | 1110 K | 1230 K | 1340 K | 1450 K |
| --- | --- | --- | --- | --- | --- | --- |
| 1 | 4.6 | 0.5 | -1.0 | 1.5 | -0.9 | -4.6 |
| 3 | 0.9 | -4.4 | 2.3 | 0.6 | -2.7 | 3.4 |
| 5 | -5.5 | 3.9 | -1.3 | -2.1 | 3.6 | 1.2 |
| 7 | -15.8 | 2.2 | -9.1 | 17.5 | -6.3 | -5.0 |
| 9 | -32.1 | -1.9 | -10.6 | 18.5 | -6.4 | -2.6 |
| 11 | -31.5 | -20.6 | -35.7 | 19.2 | 0.1 | -6.5 |
| 13 | -33.5 | -38.2 | -39.9 | 23.5 | -2.6 | 4.1 |
| 15 | -34.0 | -36.3 | -40.5 | 22.4 | -15.0 | 5.2 |
| 17 | -34.5 | -35.8 | -37.1 | 18.3 | -6.7 | 8.0 |
| 19 | -38.8 | -39.0 | -38.5 | 15.5 | -11.7 | 10.3 |
| 21 | -37.6 | -46.6 | -31.7 | 23.5 | -4.8 | 6.4 |
| 23 | -31.1 | -45.7 | -34.4 | 18.0 | -2.0 | 13.1 |
| 25 | -34.5 | -38.2 | -36.7 | 24.5 | -13.7 | 1.1 |
| 27 | -34.4 | -45.1 | -38.3 | 22.7 | -10.6 | 4.6 |
| 29 | -37.9 | -44.3 | -39.8 | 24.3 | 0.5 | 5.5 |
| 31 | -32.9 | -45.5 | -29.3 | 25.1 | -11.9 | 10.5 |
| 33 | -41.5 | -39.3 | -38.6 | 16.6 | 2.5 | 6.1 |
| 35 | -43.6 | -34.1 | -36.7 | 26.7 | -0.5 | -0.9 |
| 37 | -38.3 | -43.7 | -33.8 | 25.2 | -6.0 | 1.1 |
| 39 | -43.2 | -47.4 | -37.5 | 23.0 | -3.6 | -2.3 |

The mean of the last three values, over the heat of melting of 82 meV per atom, is the run's rise, which is about the share of the box that melted between those times. It misses what melted sooner, so it can be small in a hot run whose slab has gone. Its error is from the scatter between successive values, taken 1.6 times since they are correlated. The table also gives the share of each element's atoms in the slab that ended within 1.5 Å of where they began, and the share of the melt's atoms within 0.7 Å of the crystal's lattice, carried on beyond its faces, at the start and at the end. A run melts if its rise is over 6% and over twice its error. If instead no element kept 30% of its places, its slab counts as gone, by melting while it settled, provided that a colder run melted. Otherwise it has only left its places, as sliding would do too. It grows if half the melt ends on the lattice, or if the enthalpy fell by 6% and the share on the lattice rose by 10 points, since a cold melt also gives out heat by relaxing.

| T (K) | Rise (%) | Eu kept (%) | Yb kept (%) | Sm kept (%) | Melt on the lattice (%) | Verdict |
| --- | --- | --- | --- | --- | --- | --- |
| 890 | -51 ± 6 | 90 | 95 | 91 | 6 to 46 | grows |
| 1000 | -51 ± 8 | 88 | 91 | 89 | 6 to 41 | grows |
| 1110 | -44 ± 8 | 86 | 91 | 94 | 9 to 42 | grows |
| 1230 | 30 ± 7 | 1 | 2 | 2 | 3 to 1 | melts |
| 1340 | -4 ± 9 | 0 | 2 | 0 | 2 to 1 | slab gone |
| 1450 | -1 ± 6 | 1 | 0 | 2 | 2 to 2 | slab gone |

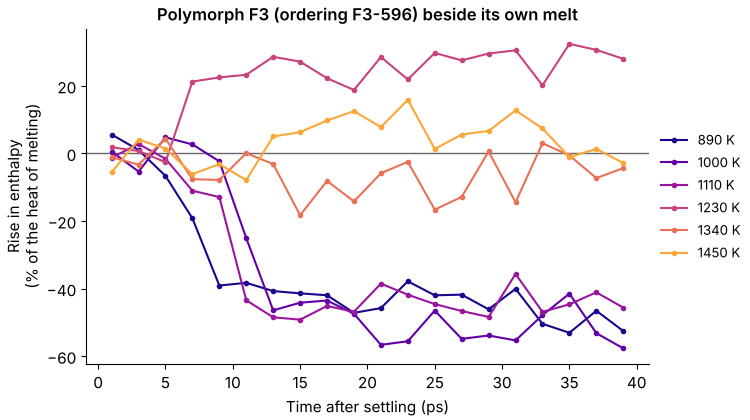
The enthalpy of a box of polymorph F3 (ordering F3-596) and its melt against time, at 6 temperatures, from each run's start and as a share of the heat of melting. A rising line is melting, and a falling one is growth or a relaxing melt. A level line is a slab that neither melts nor grows, or one that has already gone. At 1340 and 1450 K the slab had gone, but any rise from the run's start to its end is too small or too uncertain to show by itself that it melted.

Beside its own melt it grew at 1110 K and melted from 1230 K, so the potential's melting point lies between the two. A complex crystal grows far more slowly than it melts, and a slab this thin can melt a little below the bulk. This is melting to a liquid of the same composition, and a real sample may first split into other compounds, which takes longer than any of these runs.

### Runs at fixed temperatures

Independent runs began from the crystal at rest. Each settled for 10 ps and was measured for 20 ps at zero pressure, and then ran for 20 ps in its mean cell with a weak thermostat, so that the vibrations are undisturbed. The temperatures were chosen from the runs above. The enthalpy is measured from the crystal at rest, and errors are from five blocks.

| T set (K) | T found (K) | Enthalpy (meV/atom) | V (Å³/atom) | a (Å) | b (Å) | c (Å) | α (°) | β (°) | γ (°) |
| --- | --- | --- | --- | --- | --- | --- | --- | --- | --- |
| 300 | 296 | 78.1 ± 1.1 | 41.601 ± 0.038 | 12.905 ± 0.008 | 13.083 ± 0.016 | 14.333 ± 0.022 | 75.10 ± 0.12 | 85.76 ± 0.13 | 73.87 ± 0.10 |
| 500 | 505 | 134.6 ± 1.1 | 42.150 ± 0.114 | 12.949 ± 0.024 | 13.137 ± 0.014 | 14.407 ± 0.045 | 75.33 ± 0.26 | 85.69 ± 0.25 | 73.78 ± 0.35 |
| 700 | 690 | 185.4 ± 1.4 | 42.636 ± 0.084 | 12.996 ± 0.024 | 13.250 ± 0.015 | 14.316 ± 0.014 | 76.24 ± 0.27 | 85.11 ± 0.17 | 74.13 ± 0.18 |
| 925 | 931 | 254.9 ± 1.3 | 43.522 ± 0.116 | 13.016 ± 0.037 | 13.400 ± 0.043 | 14.409 ± 0.034 | 76.54 ± 0.27 | 84.81 ± 0.34 | 74.20 ± 0.06 |
| 1125 | 1119 | 309.2 ± 4.6 | 43.872 ± 0.137 | 13.046 ± 0.017 | 13.387 ± 0.025 | 14.448 ± 0.031 | 77.30 ± 0.73 | 85.23 ± 0.18 | 74.42 ± 0.26 |

A run that is still changing shows a drift. These are successive tenths of each measured stretch, as the enthalpy in meV per atom and V in Å³ per atom.

| Tenth | 300 K | 500 K | 700 K | 925 K | 1125 K |
| --- | --- | --- | --- | --- | --- |
| 1 | 75.3, 41.619 | 136.1, 42.257 | 194.3, 43.079 | 256.9, 43.933 | 322.7, 43.484 |
| 2 | 75.9, 41.626 | 131.4, 42.165 | 184.0, 42.525 | 259.8, 43.129 | 311.9, 44.200 |
| 3 | 78.8, 41.461 | 132.2, 42.287 | 186.3, 42.474 | 251.7, 43.081 | 306.8, 43.554 |
| 4 | 76.2, 41.499 | 136.4, 42.438 | 183.0, 42.617 | 251.7, 43.184 | 306.3, 43.671 |
| 5 | 83.6, 41.465 | 140.4, 42.424 | 189.0, 42.815 | 255.5, 43.917 | 307.2, 43.637 |
| 6 | 81.0, 41.633 | 137.5, 42.091 | 188.1, 42.111 | 253.6, 43.777 | 321.1, 43.795 |
| 7 | 77.6, 41.599 | 135.1, 42.319 | 181.4, 42.711 | 256.0, 43.660 | 321.1, 44.634 |
| 8 | 78.2, 41.774 | 132.0, 42.105 | 183.5, 43.034 | 258.6, 43.566 | 309.9, 44.158 |
| 9 | 76.4, 41.730 | 136.4, 41.718 | 186.2, 42.410 | 256.2, 43.552 | 292.1, 43.910 |
| 10 | 78.3, 41.604 | 128.3, 41.693 | 178.7, 42.580 | 248.9, 43.418 | 292.6, 43.674 |

Straight lines were put through the runs at 300, 500, 700, 925 and 1125 K. They take the two coldest runs, and further ones for as long as the framework stands, no element diffuses and the relaxed frame stays within 3 meV per atom of the coldest's (below). A line's slope is Σ (T − T̄) y / Σ (T − T̄)², where T is the temperature found and Σ (T − T̄)² = 429927 K². With y = ln V, the volume's expansion is 28.777/429927 = 67 ± 4 × 10⁻⁶/K. The same for a, b and c gives 13 ± 2, 32 ± 5 and 8 ± 5 × 10⁻⁶/K. With y the enthalpy in meV, the heat capacity is 120871/429927 = 0.2811 meV/K per atom, or 3.26 ± 0.05 k. The errors are from the blocks' errors, or from the points' scatter about the line where that is larger. These are means over that range with classical nuclei, and a classical harmonic crystal has exactly 3 k.

### Whether it survives

The last frame of each run was relaxed at 0 K, cell and all. A crystal that only vibrated returns to its starting energy, one that gathered defects ends above it, and an end below it is a lower structure or distortion that this box can hold. The framework counts as standing if the order's mean over the atoms is over 0.2 and some element's is over 0.3.

| T (K) | Eu order | Yb order | Sm order | Mean order | Relaxed energy (meV/atom) | Relaxed V (Å³/atom) | Atoms off their sites |
| --- | --- | --- | --- | --- | --- | --- | --- |
| 300 | 0.88 | 0.88 | 0.94 | 0.89 | 0.0 | 40.908 | 0 |
| 500 | 0.80 | 0.80 | 0.90 | 0.82 | 0.0 | 40.919 | 0 |
| 700 | 0.76 | 0.76 | 0.86 | 0.77 | 0.0 | 40.905 | 0 |
| 925 | 0.63 | 0.63 | 0.81 | 0.66 | 0.0 | 40.921 | 0 |
| 1125 | 0.60 | 0.60 | 0.75 | 0.62 | 0.0 | 40.916 | 0 |

The framework stood for 50 ps at 300, 500, 700, 925 and 1125 K. Relaxed at 0 K, the last frame from 300, 500, 700, 925 and 1125 K returned to the starting structure. No element's own diffusion was resolved while the framework stood.

### Thermal motion

The atoms' paths were followed over the last 40 ps of each run.

The mean squared displacement of Eu, in Å²:

| Time (ps) | 300 K | 500 K | 700 K | 925 K | 1125 K |
| --- | --- | --- | --- | --- | --- |
| 0.05 | 0.012 | 0.021 | 0.029 | 0.039 | 0.047 |
| 0.10 | 0.045 | 0.076 | 0.104 | 0.142 | 0.172 |
| 0.15 | 0.087 | 0.147 | 0.203 | 0.278 | 0.337 |
| 0.26 | 0.154 | 0.263 | 0.368 | 0.516 | 0.635 |
| 0.46 | 0.175 | 0.305 | 0.436 | 0.627 | 0.809 |
| 0.77 | 0.186 | 0.325 | 0.474 | 0.688 | 0.882 |
| 1.33 | 0.169 | 0.297 | 0.443 | 0.633 | 0.813 |
| 2.29 | 0.155 | 0.272 | 0.407 | 0.584 | 0.786 |
| 3.98 | 0.158 | 0.280 | 0.423 | 0.623 | 0.786 |
| 6.02 | 0.159 | 0.277 | 0.398 | 0.584 | 0.786 |
| 8.01 | 0.166 | 0.280 | 0.416 | 0.582 | 0.802 |
| 10.00 | 0.163 | 0.259 | 0.418 | 0.586 | 0.779 |
| 11.98 | 0.154 | 0.276 | 0.439 | 0.596 | 0.794 |
| 13.97 | 0.158 | 0.277 | 0.385 | 0.588 | 0.752 |
| 16.01 | 0.152 | 0.270 | 0.410 | 0.598 | 0.782 |

The mean squared displacement of Yb, in Å²:

| Time (ps) | 300 K | 500 K | 700 K | 925 K | 1125 K |
| --- | --- | --- | --- | --- | --- |
| 0.05 | 0.011 | 0.019 | 0.026 | 0.035 | 0.042 |
| 0.10 | 0.040 | 0.068 | 0.094 | 0.128 | 0.154 |
| 0.15 | 0.078 | 0.135 | 0.186 | 0.254 | 0.306 |
| 0.26 | 0.148 | 0.258 | 0.360 | 0.500 | 0.606 |
| 0.46 | 0.190 | 0.332 | 0.476 | 0.680 | 0.842 |
| 0.77 | 0.208 | 0.359 | 0.517 | 0.727 | 0.919 |
| 1.33 | 0.176 | 0.310 | 0.465 | 0.665 | 0.858 |
| 2.29 | 0.164 | 0.285 | 0.436 | 0.621 | 0.823 |
| 3.98 | 0.170 | 0.300 | 0.448 | 0.637 | 0.800 |
| 6.02 | 0.167 | 0.291 | 0.429 | 0.614 | 0.808 |
| 8.01 | 0.175 | 0.284 | 0.443 | 0.612 | 0.845 |
| 10.00 | 0.176 | 0.271 | 0.430 | 0.611 | 0.811 |
| 11.98 | 0.166 | 0.296 | 0.443 | 0.611 | 0.831 |
| 13.97 | 0.177 | 0.284 | 0.430 | 0.620 | 0.743 |
| 16.01 | 0.167 | 0.297 | 0.428 | 0.586 | 0.869 |

The mean squared displacement of Sm, in Å²:

| Time (ps) | 300 K | 500 K | 700 K | 925 K | 1125 K |
| --- | --- | --- | --- | --- | --- |
| 0.05 | 0.012 | 0.021 | 0.029 | 0.039 | 0.048 |
| 0.10 | 0.045 | 0.077 | 0.105 | 0.143 | 0.175 |
| 0.15 | 0.087 | 0.149 | 0.205 | 0.281 | 0.344 |
| 0.26 | 0.156 | 0.270 | 0.376 | 0.522 | 0.648 |
| 0.46 | 0.182 | 0.320 | 0.452 | 0.636 | 0.823 |
| 0.77 | 0.200 | 0.345 | 0.492 | 0.694 | 0.918 |
| 1.33 | 0.181 | 0.306 | 0.447 | 0.623 | 0.856 |
| 2.29 | 0.169 | 0.283 | 0.421 | 0.590 | 0.844 |
| 3.98 | 0.168 | 0.295 | 0.442 | 0.616 | 0.791 |
| 6.02 | 0.163 | 0.297 | 0.416 | 0.618 | 0.820 |
| 8.01 | 0.173 | 0.297 | 0.445 | 0.610 | 0.820 |
| 10.00 | 0.179 | 0.277 | 0.439 | 0.604 | 0.823 |
| 11.98 | 0.162 | 0.294 | 0.430 | 0.644 | 0.807 |
| 13.97 | 0.171 | 0.283 | 0.422 | 0.591 | 0.767 |
| 16.01 | 0.163 | 0.281 | 0.419 | 0.604 | 0.865 |

U is the variance of an atom's position along one direction, for the atoms that kept to one site, with their mean position over each picosecond within 1 Å of it, and B = 8π²U is the thermal factor that diffraction would measure. Their errors are from the scatter among copies of one site, and from how far the run was off its temperature, and are doubled, since the copies don't move independently. The counts and the furthest move compare an atom's mean position in the last picosecond with that in the first, so they leave out vibration and fast turning. D is a sixth of the slope of the mean squared displacement, between a tenth and four tenths of the run. It is resolved if it's over three times its error, from resampling the atoms, and ten atoms went beyond 2 Å, or if it's over twice its error and five went beyond 6 Å. The element then diffuses if two went beyond 6 Å, and otherwise D is an upper limit. Short of that, it changes place if any atom went beyond 2 Å, and strays if over a quarter of its atoms didn't keep to one site. Otherwise it vibrates, off its site if half its atoms ended over 0.5 Å from any.

| T (K) | Element | Atoms | Kept one site | Median from a site (Å) | U (Å²) | B (Å²) | Over 2 Å | Over 6 Å | Furthest (Å) | D (cm²/s) | Verdict |
| --- | --- | --- | --- | --- | --- | --- | --- | --- | --- | --- | --- |
| 300 | Eu | 120 | 120 | 0.10 | 0.0260 ± 0.0007 | 2.05 ± 0.06 | 0 | 0 | 0.3 | not resolved | vibrates |
| 300 | Yb | 64 | 64 | 0.11 | 0.0276 ± 0.0009 | 2.18 ± 0.07 | 0 | 0 | 0.3 | not resolved | vibrates |
| 300 | Sm | 32 | 32 | 0.08 | 0.0277 ± 0.0009 | 2.18 ± 0.07 | 0 | 0 | 0.3 | not resolved | vibrates |
| 500 | Eu | 120 | 120 | 0.14 | 0.0459 ± 0.0011 | 3.62 ± 0.09 | 0 | 0 | 0.4 | not resolved | vibrates |
| 500 | Yb | 64 | 64 | 0.17 | 0.0488 ± 0.0013 | 3.85 ± 0.10 | 0 | 0 | 0.5 | not resolved | vibrates |
| 500 | Sm | 32 | 32 | 0.14 | 0.0482 ± 0.0014 | 3.80 ± 0.11 | 0 | 0 | 0.5 | not resolved | vibrates |
| 700 | Eu | 120 | 120 | 0.16 | 0.0681 ± 0.0022 | 5.38 ± 0.17 | 0 | 0 | 0.5 | not resolved | vibrates |
| 700 | Yb | 64 | 64 | 0.16 | 0.0722 ± 0.0025 | 5.70 ± 0.20 | 0 | 0 | 0.5 | not resolved | vibrates |
| 700 | Sm | 32 | 32 | 0.18 | 0.0698 ± 0.0025 | 5.51 ± 0.20 | 0 | 0 | 0.6 | not resolved | vibrates |
| 925 | Eu | 120 | 120 | 0.28 | 0.0991 ± 0.0017 | 7.82 ± 0.13 | 0 | 0 | 0.8 | not resolved | vibrates |
| 925 | Yb | 64 | 64 | 0.28 | 0.1035 ± 0.0022 | 8.17 ± 0.18 | 0 | 0 | 0.7 | not resolved | vibrates |
| 925 | Sm | 32 | 32 | 0.24 | 0.1001 ± 0.0032 | 7.90 ± 0.25 | 0 | 0 | 0.6 | not resolved | vibrates |
| 1125 | Eu | 120 | 113 | 0.22 | 0.1288 ± 0.0025 | 10.17 ± 0.19 | 0 | 0 | 0.9 | not resolved | vibrates |
| 1125 | Yb | 64 | 64 | 0.26 | 0.1349 ± 0.0028 | 10.65 ± 0.22 | 0 | 0 | 1.0 | not resolved | vibrates |
| 1125 | Sm | 32 | 31 | 0.27 | 0.1359 ± 0.0044 | 10.73 ± 0.35 | 0 | 0 | 1.2 | not resolved | vibrates |

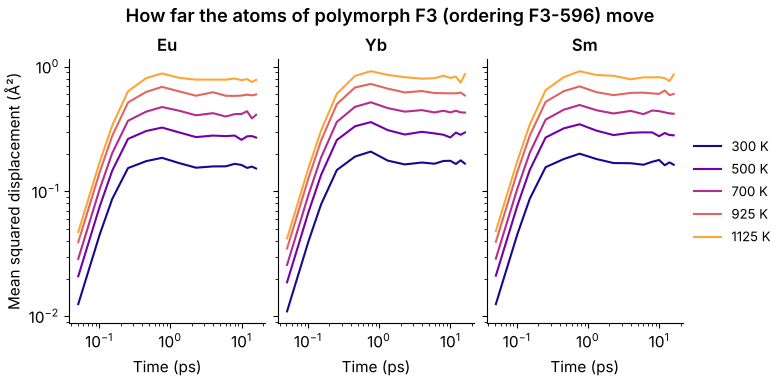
Each element's mean squared displacement against time in polymorph F3 (ordering F3-596), with no defects put in. A level line is bounded motion, such as vibration or a group's turning, and one that keeps rising is hopping, diffusion or the sliding of layers or chains.

### Radial distributions

g(r) is the density of one element's atoms at a distance r from another's, over their mean density. It was gathered in the mean cell in steps of 0.05 Å, and is printed in steps of 0.1 Å from the first that isn't empty.

At 300 K:

| r (Å) | Eu–Eu | Eu–Yb | Eu–Sm | Yb–Yb | Yb–Sm | Sm–Sm |
| --- | --- | --- | --- | --- | --- | --- |
| 3.25 | 0 | 0.01 | 0 | 0.01 | 0.03 | 0.08 |
| 3.35 | 0.02 | 0.08 | 0.10 | 0.14 | 0.21 | 0.61 |
| 3.45 | 0.20 | 0.54 | 0.50 | 0.83 | 0.84 | 2.65 |
| 3.55 | 0.92 | 1.78 | 1.58 | 2.59 | 2.71 | 5.28 |
| 3.65 | 2.64 | 3.93 | 3.12 | 4.45 | 4.04 | 7.42 |
| 3.75 | 4.33 | 4.92 | 4.04 | 4.58 | 4.76 | 7.91 |
| 3.85 | 4.78 | 4.25 | 3.39 | 3.08 | 3.55 | 5.52 |
| 3.95 | 3.65 | 2.93 | 2.54 | 2.03 | 2.42 | 3.17 |
| 4.05 | 2.50 | 1.95 | 1.76 | 1.31 | 1.87 | 1.62 |
| 4.15 | 1.95 | 1.63 | 1.69 | 1.13 | 1.98 | 1.20 |
| 4.25 | 1.85 | 1.64 | 1.54 | 1.28 | 2.03 | 0.95 |
| 4.35 | 1.81 | 1.67 | 1.48 | 1.39 | 2.15 | 0.86 |
| 4.45 | 1.62 | 1.57 | 1.43 | 1.25 | 1.94 | 0.57 |
| 4.55 | 1.20 | 1.14 | 1.02 | 1.06 | 1.46 | 0.52 |
| 4.65 | 0.76 | 0.76 | 0.67 | 0.76 | 0.92 | 0.25 |
| 4.75 | 0.44 | 0.46 | 0.38 | 0.40 | 0.57 | 0.06 |
| 4.85 | 0.21 | 0.23 | 0.22 | 0.28 | 0.32 | 0.04 |
| 4.95 | 0.10 | 0.11 | 0.08 | 0.12 | 0.19 | 0.02 |
| 5.05 | 0.04 | 0.04 | 0.03 | 0.04 | 0.08 | 0 |
| 5.15 | 0.02 | 0.02 | 0.01 | 0.01 | 0.02 | 0 |
| 5.25 | 0 | 0.01 | 0 | 0 | 0.02 | 0.01 |
| 5.35 | 0 | 0 | 0 | 0.01 | 0.01 | 0.01 |
| 5.45 | 0.01 | 0.02 | 0.02 | 0.03 | 0.03 | 0.01 |
| 5.55 | 0.04 | 0.04 | 0.06 | 0.03 | 0.09 | 0.10 |
| 5.65 | 0.12 | 0.15 | 0.18 | 0.13 | 0.17 | 0.12 |
| 5.75 | 0.30 | 0.36 | 0.36 | 0.29 | 0.40 | 0.51 |
| 5.85 | 0.66 | 0.70 | 0.68 | 0.69 | 0.85 | 0.85 |
| 5.95 | 1.08 | 1.17 | 1.07 | 1.07 | 1.29 | 1.48 |

At 500 K:

| r (Å) | Eu–Eu | Eu–Yb | Eu–Sm | Yb–Yb | Yb–Sm | Sm–Sm |
| --- | --- | --- | --- | --- | --- | --- |
| 3.05 | 0 | 0 | 0 | 0 | 0 | 0 |
| 3.15 | 0.01 | 0 | 0.02 | 0.02 | 0.02 | 0.14 |
| 3.25 | 0.02 | 0.05 | 0.09 | 0.03 | 0.11 | 0.35 |
| 3.35 | 0.12 | 0.26 | 0.29 | 0.62 | 0.37 | 0.79 |
| 3.45 | 0.54 | 0.90 | 0.87 | 1.24 | 1.26 | 2.66 |
| 3.55 | 1.40 | 2.03 | 1.88 | 2.54 | 2.59 | 5.16 |
| 3.65 | 2.51 | 3.37 | 2.58 | 3.45 | 3.36 | 5.68 |
| 3.75 | 3.49 | 4.02 | 3.27 | 3.65 | 4.02 | 6.20 |
| 3.85 | 3.99 | 3.80 | 3.02 | 3.26 | 3.38 | 5.90 |
| 3.95 | 3.54 | 3.14 | 2.82 | 2.48 | 3.01 | 3.61 |
| 4.05 | 2.95 | 2.48 | 2.11 | 1.63 | 2.45 | 2.38 |
| 4.15 | 2.37 | 1.93 | 1.80 | 1.45 | 2.14 | 1.85 |
| 4.25 | 1.91 | 1.70 | 1.55 | 1.24 | 1.72 | 1.27 |
| 4.35 | 1.65 | 1.39 | 1.29 | 1.12 | 1.68 | 0.81 |
| 4.45 | 1.29 | 1.32 | 1.27 | 1.10 | 1.60 | 0.41 |
| 4.55 | 1.16 | 1.07 | 0.93 | 1.00 | 1.36 | 0.46 |
| 4.65 | 0.84 | 0.85 | 0.68 | 0.73 | 0.98 | 0.35 |
| 4.75 | 0.59 | 0.58 | 0.55 | 0.54 | 0.84 | 0.23 |
| 4.85 | 0.40 | 0.39 | 0.34 | 0.35 | 0.50 | 0.17 |
| 4.95 | 0.24 | 0.25 | 0.19 | 0.23 | 0.34 | 0.06 |
| 5.05 | 0.12 | 0.14 | 0.11 | 0.11 | 0.23 | 0.02 |
| 5.15 | 0.06 | 0.08 | 0.06 | 0.08 | 0.13 | 0.04 |
| 5.25 | 0.03 | 0.04 | 0.04 | 0.03 | 0.07 | 0.06 |
| 5.35 | 0.04 | 0.04 | 0.04 | 0.04 | 0.06 | 0.04 |
| 5.45 | 0.07 | 0.07 | 0.08 | 0.06 | 0.07 | 0.08 |
| 5.55 | 0.11 | 0.13 | 0.14 | 0.12 | 0.16 | 0.16 |
| 5.65 | 0.23 | 0.26 | 0.26 | 0.28 | 0.29 | 0.41 |
| 5.75 | 0.42 | 0.48 | 0.44 | 0.44 | 0.49 | 0.53 |
| 5.85 | 0.66 | 0.71 | 0.73 | 0.65 | 0.86 | 1.00 |
| 5.95 | 0.96 | 1.04 | 1.00 | 0.94 | 1.13 | 1.22 |

At 700 K:

| r (Å) | Eu–Eu | Eu–Yb | Eu–Sm | Yb–Yb | Yb–Sm | Sm–Sm |
| --- | --- | --- | --- | --- | --- | --- |
| 2.95 | 0 | 0 | 0 | 0 | 0.01 | 0.03 |
| 3.05 | 0 | 0 | 0 | 0.01 | 0.01 | 0 |
| 3.15 | 0.01 | 0.03 | 0.04 | 0.04 | 0.04 | 0.27 |
| 3.25 | 0.06 | 0.15 | 0.21 | 0.21 | 0.28 | 0.91 |
| 3.35 | 0.28 | 0.43 | 0.45 | 0.65 | 0.61 | 1.94 |
| 3.45 | 0.79 | 1.12 | 1.02 | 1.53 | 1.44 | 2.79 |
| 3.55 | 1.53 | 1.98 | 1.72 | 2.36 | 2.40 | 4.68 |
| 3.65 | 2.46 | 2.95 | 2.49 | 3.17 | 3.16 | 5.39 |
| 3.75 | 3.36 | 3.52 | 2.89 | 3.30 | 3.46 | 5.36 |
| 3.85 | 3.52 | 3.62 | 2.84 | 2.90 | 3.31 | 4.34 |
| 3.95 | 3.38 | 3.12 | 2.72 | 2.41 | 3.10 | 3.80 |
| 4.05 | 2.86 | 2.67 | 2.31 | 2.10 | 2.67 | 2.60 |
| 4.15 | 2.46 | 2.11 | 1.93 | 1.62 | 2.14 | 2.33 |
| 4.25 | 1.95 | 1.67 | 1.57 | 1.35 | 1.88 | 1.44 |
| 4.35 | 1.59 | 1.43 | 1.21 | 1.17 | 1.58 | 0.80 |
| 4.45 | 1.28 | 1.20 | 1.07 | 1.04 | 1.44 | 0.81 |
| 4.55 | 1.08 | 0.98 | 0.95 | 0.73 | 1.21 | 0.41 |
| 4.65 | 0.77 | 0.84 | 0.73 | 0.74 | 0.89 | 0.43 |
| 4.75 | 0.62 | 0.59 | 0.51 | 0.52 | 0.74 | 0.26 |
| 4.85 | 0.49 | 0.46 | 0.40 | 0.36 | 0.67 | 0.22 |
| 4.95 | 0.32 | 0.34 | 0.27 | 0.29 | 0.41 | 0.13 |
| 5.05 | 0.23 | 0.25 | 0.22 | 0.23 | 0.37 | 0.09 |
| 5.15 | 0.17 | 0.19 | 0.14 | 0.15 | 0.25 | 0.07 |
| 5.25 | 0.12 | 0.14 | 0.12 | 0.11 | 0.14 | 0.09 |
| 5.35 | 0.11 | 0.11 | 0.11 | 0.10 | 0.18 | 0.11 |
| 5.45 | 0.14 | 0.16 | 0.14 | 0.12 | 0.19 | 0.17 |
| 5.55 | 0.22 | 0.23 | 0.21 | 0.20 | 0.28 | 0.24 |
| 5.65 | 0.29 | 0.34 | 0.31 | 0.35 | 0.49 | 0.49 |
| 5.75 | 0.48 | 0.51 | 0.47 | 0.49 | 0.58 | 0.62 |
| 5.85 | 0.63 | 0.72 | 0.66 | 0.65 | 0.79 | 0.85 |
| 5.95 | 0.86 | 0.91 | 0.84 | 0.82 | 1.00 | 1.20 |

At 925 K:

| r (Å) | Eu–Eu | Eu–Yb | Eu–Sm | Yb–Yb | Yb–Sm | Sm–Sm |
| --- | --- | --- | --- | --- | --- | --- |
| 2.95 | 0 | 0 | 0.01 | 0 | 0 | 0 |
| 3.05 | 0.02 | 0.03 | 0.04 | 0.02 | 0.03 | 0.16 |
| 3.15 | 0.04 | 0.07 | 0.09 | 0.15 | 0.17 | 0.42 |
| 3.25 | 0.18 | 0.30 | 0.29 | 0.37 | 0.37 | 1.13 |
| 3.35 | 0.43 | 0.65 | 0.76 | 0.98 | 0.85 | 1.97 |
| 3.45 | 0.93 | 1.24 | 1.05 | 1.51 | 1.41 | 3.03 |
| 3.55 | 1.58 | 2.02 | 1.65 | 2.16 | 2.30 | 3.87 |
| 3.65 | 2.32 | 2.62 | 2.24 | 2.83 | 2.76 | 4.90 |
| 3.75 | 2.89 | 3.11 | 2.51 | 2.75 | 3.21 | 4.73 |
| 3.85 | 3.15 | 3.14 | 2.52 | 2.85 | 3.16 | 4.51 |
| 3.95 | 3.13 | 3.02 | 2.50 | 2.52 | 2.87 | 4.05 |
| 4.05 | 2.90 | 2.60 | 2.32 | 2.15 | 2.69 | 2.65 |
| 4.15 | 2.48 | 2.21 | 2.05 | 1.81 | 2.29 | 2.38 |
| 4.25 | 2.00 | 1.78 | 1.65 | 1.27 | 1.81 | 1.62 |
| 4.35 | 1.68 | 1.53 | 1.30 | 1.17 | 1.66 | 1.28 |
| 4.45 | 1.40 | 1.28 | 1.04 | 0.89 | 1.46 | 0.75 |
| 4.55 | 1.04 | 0.95 | 0.86 | 0.88 | 1.09 | 0.63 |
| 4.65 | 0.85 | 0.81 | 0.75 | 0.77 | 1.00 | 0.48 |
| 4.75 | 0.62 | 0.67 | 0.60 | 0.48 | 0.82 | 0.21 |
| 4.85 | 0.54 | 0.55 | 0.48 | 0.44 | 0.71 | 0.22 |
| 4.95 | 0.41 | 0.44 | 0.33 | 0.42 | 0.53 | 0.20 |
| 5.05 | 0.31 | 0.32 | 0.33 | 0.27 | 0.41 | 0.08 |
| 5.15 | 0.27 | 0.29 | 0.27 | 0.22 | 0.37 | 0.12 |
| 5.25 | 0.23 | 0.25 | 0.21 | 0.22 | 0.33 | 0.16 |
| 5.35 | 0.23 | 0.22 | 0.25 | 0.21 | 0.28 | 0.13 |
| 5.45 | 0.25 | 0.24 | 0.24 | 0.25 | 0.32 | 0.19 |
| 5.55 | 0.31 | 0.31 | 0.28 | 0.25 | 0.33 | 0.39 |
| 5.65 | 0.41 | 0.41 | 0.38 | 0.37 | 0.50 | 0.63 |
| 5.75 | 0.44 | 0.51 | 0.46 | 0.41 | 0.56 | 0.53 |
| 5.85 | 0.62 | 0.66 | 0.66 | 0.56 | 0.77 | 0.78 |
| 5.95 | 0.75 | 0.83 | 0.68 | 0.80 | 0.92 | 0.95 |

At 1125 K:

| r (Å) | Eu–Eu | Eu–Yb | Eu–Sm | Yb–Yb | Yb–Sm | Sm–Sm |
| --- | --- | --- | --- | --- | --- | --- |
| 2.85 | 0 | 0 | 0.01 | 0.02 | 0 | 0 |
| 2.95 | 0 | 0.01 | 0.03 | 0.03 | 0.04 | 0.07 |
| 3.05 | 0.03 | 0.05 | 0.05 | 0.04 | 0.10 | 0.42 |
| 3.15 | 0.10 | 0.15 | 0.16 | 0.26 | 0.20 | 0.73 |
| 3.25 | 0.27 | 0.38 | 0.45 | 0.50 | 0.54 | 1.22 |
| 3.35 | 0.63 | 0.79 | 0.78 | 1.02 | 1.21 | 2.03 |
| 3.45 | 1.07 | 1.39 | 1.13 | 1.61 | 1.68 | 2.78 |
| 3.55 | 1.74 | 2.03 | 1.71 | 2.23 | 2.32 | 4.06 |
| 3.65 | 2.25 | 2.52 | 2.22 | 2.54 | 2.58 | 4.38 |
| 3.75 | 2.62 | 2.80 | 2.42 | 2.63 | 3.09 | 4.49 |
| 3.85 | 2.86 | 2.94 | 2.42 | 2.62 | 2.87 | 4.08 |
| 3.95 | 2.92 | 2.93 | 2.35 | 2.34 | 2.61 | 3.22 |
| 4.05 | 2.72 | 2.59 | 2.07 | 2.02 | 2.51 | 3.01 |
| 4.15 | 2.36 | 2.16 | 1.91 | 1.77 | 2.09 | 2.36 |
| 4.25 | 1.95 | 1.81 | 1.68 | 1.47 | 1.89 | 1.87 |
| 4.35 | 1.73 | 1.48 | 1.34 | 1.15 | 1.60 | 1.15 |
| 4.45 | 1.37 | 1.28 | 1.02 | 0.99 | 1.26 | 0.70 |
| 4.55 | 1.12 | 1.03 | 0.91 | 0.76 | 1.18 | 0.97 |
| 4.65 | 0.85 | 0.83 | 0.75 | 0.70 | 1.01 | 0.51 |
| 4.75 | 0.70 | 0.68 | 0.62 | 0.62 | 0.89 | 0.35 |
| 4.85 | 0.62 | 0.56 | 0.48 | 0.45 | 0.64 | 0.19 |
| 4.95 | 0.45 | 0.47 | 0.43 | 0.37 | 0.57 | 0.27 |
| 5.05 | 0.40 | 0.40 | 0.40 | 0.35 | 0.60 | 0.26 |
| 5.15 | 0.35 | 0.34 | 0.32 | 0.26 | 0.49 | 0.22 |
| 5.25 | 0.29 | 0.32 | 0.30 | 0.32 | 0.43 | 0.24 |
| 5.35 | 0.31 | 0.31 | 0.25 | 0.33 | 0.41 | 0.37 |
| 5.45 | 0.32 | 0.32 | 0.31 | 0.29 | 0.48 | 0.32 |
| 5.55 | 0.38 | 0.39 | 0.32 | 0.33 | 0.40 | 0.39 |
| 5.65 | 0.46 | 0.42 | 0.45 | 0.34 | 0.51 | 0.48 |
| 5.75 | 0.51 | 0.54 | 0.48 | 0.50 | 0.63 | 0.57 |
| 5.85 | 0.60 | 0.65 | 0.57 | 0.58 | 0.74 | 0.72 |
| 5.95 | 0.73 | 0.73 | 0.68 | 0.70 | 0.86 | 0.89 |

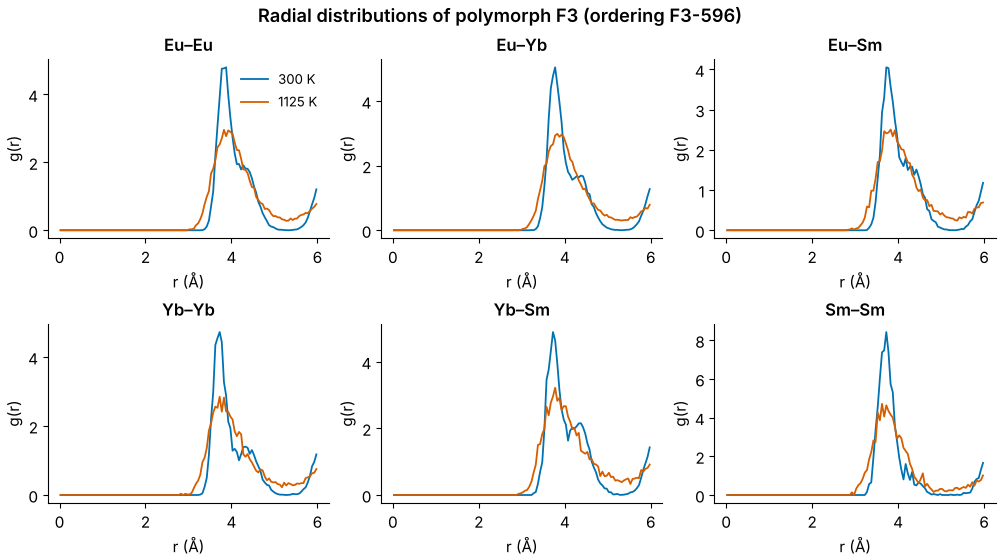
The radial distribution of each pair of elements in polymorph F3 (ordering F3-596), at 300 and 1125 K.

The number of neighbours is the integral of 4πr²ρ g(r) out to the minimum after the first peak, on the finer steps. A peak under 0.8 doesn't count, and a pair is left out unless g(r), smoothed, then falls to under 1 and under 0.6 of the peak within the range gathered.

| T (K) | Pair | Peak (Å) | Height | Minimum (Å) | Of the second round the first | Of the first round the second |
| --- | --- | --- | --- | --- | --- | --- |
| 300 | Eu–Eu | 3.88 | 4.8 | 5.35 | 7.93 | 7.93 |
| 500 | Eu–Eu | 3.83 | 4.0 | 5.30 | 7.93 | 7.93 |
| 700 | Eu–Eu | 3.88 | 3.6 | 5.35 | 7.94 | 7.94 |
| 925 | Eu–Eu | 3.93 | 3.2 | 5.30 | 7.84 | 7.84 |
| 1125 | Eu–Eu | 3.83 | 3.0 | 5.30 | 7.81 | 7.81 |
| 300 | Eu–Yb | 3.78 | 5.1 | 5.35 | 4.23 | 7.94 |
| 500 | Eu–Yb | 3.78 | 4.1 | 5.30 | 4.23 | 7.94 |
| 700 | Eu–Yb | 3.83 | 3.8 | 5.35 | 4.24 | 7.94 |
| 925 | Eu–Yb | 3.83 | 3.2 | 5.40 | 4.24 | 7.96 |
| 1125 | Eu–Yb | 3.83 | 3.0 | 5.35 | 4.21 | 7.90 |
| 300 | Eu–Sm | 3.73 | 4.1 | 5.30 | 1.83 | 6.88 |
| 500 | Eu–Sm | 3.78 | 3.4 | 5.30 | 1.83 | 6.88 |
| 700 | Eu–Sm | 3.78 | 2.9 | 5.30 | 1.83 | 6.85 |
| 925 | Eu–Sm | 3.98 | 2.6 | 5.30 | 1.82 | 6.81 |
| 1125 | Eu–Sm | 3.83 | 2.5 | 5.35 | 1.83 | 6.86 |
| 300 | Yb–Yb | 3.73 | 4.7 | 5.30 | 3.75 | 3.75 |
| 500 | Yb–Yb | 3.73 | 3.8 | 5.30 | 3.75 | 3.75 |
| 700 | Yb–Yb | 3.73 | 3.3 | 5.30 | 3.73 | 3.73 |
| 925 | Yb–Yb | 3.88 | 2.9 | 5.35 | 3.74 | 3.74 |
| 1125 | Yb–Yb | 3.73 | 2.8 | 5.20 | 3.61 | 3.61 |
| 300 | Yb–Sm | 3.73 | 4.9 | 5.35 | 2.31 | 4.63 |
| 500 | Yb–Sm | 3.73 | 4.0 | 5.35 | 2.31 | 4.62 |
| 700 | Yb–Sm | 3.78 | 3.6 | 5.30 | 2.30 | 4.59 |
| 925 | Yb–Sm | 3.83 | 3.4 | 5.40 | 2.31 | 4.63 |
| 1125 | Yb–Sm | 3.78 | 3.2 | 5.35 | 2.29 | 4.58 |
| 300 | Sm–Sm | 3.73 | 8.4 | 5.15 | 2.50 | 2.50 |
| 500 | Sm–Sm | 3.78 | 6.2 | 5.10 | 2.49 | 2.49 |
| 700 | Sm–Sm | 3.68 | 5.5 | 5.15 | 2.50 | 2.50 |
| 925 | Sm–Sm | 3.68 | 5.1 | 5.10 | 2.48 | 2.48 |
| 1125 | Sm–Sm | 3.62 | 4.7 | 5.15 | 2.47 | 2.47 |

### Vibrational spectra

Each element's spectrum is the power of the Fourier transform of its velocities, in overlapping windows of 4 ps, with the frequencies corrected for the time step. For comparison the 648 harmonic modes of the same box were found at 0 K by finite displacements, up to 2.7 THz, and none is imaginary beyond 0.3i THz. The difference between the two is from expansion and anharmonic motion.

The spectrum of Eu in 1/THz, smoothed by a Gaussian of σ = 0.15 THz, up to 3.1 THz and without the empty rows:

| THz | Harmonic | 300 K | 500 K | 700 K | 925 K | 1125 K |
| --- | --- | --- | --- | --- | --- | --- |
| 0.12 | 0.014 | 0.020 | 0.024 | 0.027 | 0.031 | 0.036 |
| 0.38 | 0.062 | 0.083 | 0.091 | 0.095 | 0.108 | 0.116 |
| 0.62 | 0.172 | 0.190 | 0.192 | 0.197 | 0.222 | 0.244 |
| 0.88 | 0.272 | 0.294 | 0.298 | 0.311 | 0.330 | 0.364 |
| 1.12 | 0.369 | 0.365 | 0.372 | 0.395 | 0.402 | 0.430 |
| 1.38 | 0.365 | 0.414 | 0.408 | 0.435 | 0.456 | 0.464 |
| 1.62 | 0.385 | 0.474 | 0.467 | 0.482 | 0.510 | 0.499 |
| 1.88 | 0.514 | 0.505 | 0.517 | 0.522 | 0.542 | 0.524 |
| 2.12 | 0.512 | 0.528 | 0.567 | 0.556 | 0.549 | 0.506 |
| 2.38 | 0.597 | 0.557 | 0.552 | 0.504 | 0.431 | 0.386 |
| 2.62 | 0.591 | 0.383 | 0.327 | 0.283 | 0.217 | 0.207 |
| 2.88 | 0.135 | 0.124 | 0.101 | 0.094 | 0.085 | 0.092 |
| 3.12 | 0.004 | 0.027 | 0.031 | 0.037 | 0.042 | 0.047 |

The spectrum of Yb in 1/THz, smoothed by a Gaussian of σ = 0.15 THz, up to 3.1 THz and without the empty rows:

| THz | Harmonic | 300 K | 500 K | 700 K | 925 K | 1125 K |
| --- | --- | --- | --- | --- | --- | --- |
| 0.12 | 0.018 | 0.029 | 0.032 | 0.034 | 0.040 | 0.047 |
| 0.38 | 0.091 | 0.120 | 0.123 | 0.124 | 0.136 | 0.141 |
| 0.62 | 0.252 | 0.267 | 0.260 | 0.258 | 0.286 | 0.291 |
| 0.88 | 0.372 | 0.378 | 0.379 | 0.391 | 0.424 | 0.428 |
| 1.12 | 0.429 | 0.422 | 0.432 | 0.469 | 0.491 | 0.492 |
| 1.38 | 0.384 | 0.457 | 0.463 | 0.503 | 0.513 | 0.527 |
| 1.62 | 0.424 | 0.507 | 0.518 | 0.535 | 0.535 | 0.552 |
| 1.88 | 0.551 | 0.521 | 0.535 | 0.528 | 0.523 | 0.509 |
| 2.12 | 0.531 | 0.506 | 0.515 | 0.475 | 0.443 | 0.407 |
| 2.38 | 0.540 | 0.429 | 0.404 | 0.349 | 0.292 | 0.268 |
| 2.62 | 0.344 | 0.234 | 0.198 | 0.173 | 0.142 | 0.140 |
| 2.88 | 0.054 | 0.070 | 0.064 | 0.066 | 0.065 | 0.071 |
| 3.12 | 0.001 | 0.021 | 0.027 | 0.033 | 0.036 | 0.041 |

The spectrum of Sm in 1/THz, smoothed by a Gaussian of σ = 0.15 THz, up to 3.1 THz and without the empty rows:

| THz | Harmonic | 300 K | 500 K | 700 K | 925 K | 1125 K |
| --- | --- | --- | --- | --- | --- | --- |
| 0.12 | 0.015 | 0.025 | 0.023 | 0.029 | 0.029 | 0.040 |
| 0.38 | 0.071 | 0.097 | 0.094 | 0.102 | 0.102 | 0.121 |
| 0.62 | 0.209 | 0.205 | 0.210 | 0.211 | 0.222 | 0.246 |
| 0.88 | 0.329 | 0.292 | 0.324 | 0.320 | 0.337 | 0.351 |
| 1.12 | 0.384 | 0.342 | 0.388 | 0.388 | 0.404 | 0.404 |
| 1.38 | 0.347 | 0.400 | 0.413 | 0.431 | 0.466 | 0.463 |
| 1.62 | 0.368 | 0.478 | 0.464 | 0.491 | 0.539 | 0.541 |
| 1.88 | 0.507 | 0.511 | 0.512 | 0.526 | 0.562 | 0.552 |
| 2.12 | 0.524 | 0.545 | 0.568 | 0.564 | 0.530 | 0.498 |
| 2.38 | 0.629 | 0.567 | 0.534 | 0.496 | 0.396 | 0.368 |
| 2.62 | 0.515 | 0.364 | 0.298 | 0.258 | 0.203 | 0.193 |
| 2.88 | 0.092 | 0.108 | 0.091 | 0.086 | 0.088 | 0.088 |
| 3.12 | 0.002 | 0.025 | 0.030 | 0.037 | 0.045 | 0.048 |

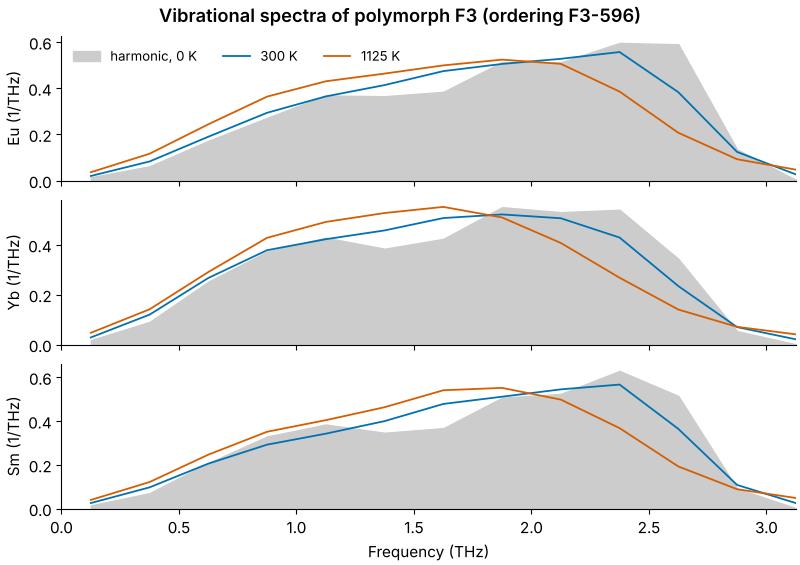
Each element's vibrational spectrum in polymorph F3 (ordering F3-596), from its velocities at 300 and 1125 K, over the harmonic spectrum of the same box at 0 K (grey). Each curve has an area of 1.

Each element's mean frequency is the first moment of its spectrum before smoothing, from 0.2 THz to a quarter above the highest harmonic mode. Broad tails count in it, so it can rise while the peaks fall. The table has it in THz, with the error from the scatter between parts of the run, and its change from the harmonic one.

| Element | Harmonic | 300 K | 500 K | 700 K | 925 K | 1125 K |
| --- | --- | --- | --- | --- | --- | --- |
| Eu | 1.83 | 1.77 ± 0.01 (−3.5%) | 1.75 ± 0.02 (−4.5%) | 1.72 ± 0.02 (−6.2%) | 1.67 ± 0.01 (−8.8%) | 1.64 ± 0.01 (−10.5%) |
| Yb | 1.68 | 1.63 ± 0.02 (−3.2%) | 1.61 ± 0.01 (−4.0%) | 1.58 ± 0.02 (−5.7%) | 1.54 ± 0.02 (−8.3%) | 1.53 ± 0.01 (−9.0%) |
| Sm | 1.78 | 1.76 ± 0.01 (−1.5%) | 1.72 ± 0.03 (−3.4%) | 1.70 ± 0.01 (−4.5%) | 1.66 ± 0.01 (−6.7%) | 1.64 ± 0.02 (−8.3%) |

## Over the orderings

Averaged over these orderings, with their spread and their mean error in quadrature, the volume at 300 K is 41.544 ± 0.063 Å³ per atom, the volume's expansion is 69 ± 5 × 10⁻⁶/K and the heat capacity is 3.26 ± 0.04 k per atom.
